# Powder patterns and thermal motion: Ba2AuF7, polymorph S1

DFT here is VASP in r²SCAN+rVV10.

The nominal charges in Ba2AuF7 are Ba +2, Au +3 and F -1.

The phonons here are calculated in the learned interatomic potential that was used for the structure search.

A powder pattern is how a laboratory would recognise the phase. The lines' places follow from the cell by Bragg's law, λ = 2d sin θ, and their strengths from the structure factor F = Σ f·exp(−2π² g·U·g)·exp(2πi g·r), summed over the atoms. Here g is the reciprocal vector of length 1/d, r an atom's place, U its tensor of mean square displacements, and f its scattering strength. For X-rays f starts at the atomic number and falls with sin θ/λ, and for neutrons it's a fixed length, which doesn't grow with the atomic number. Both come from standard tables for neutral, natural atoms. The wavelength is set to λ = 1.5406 Å (copper Kα₁) throughout.

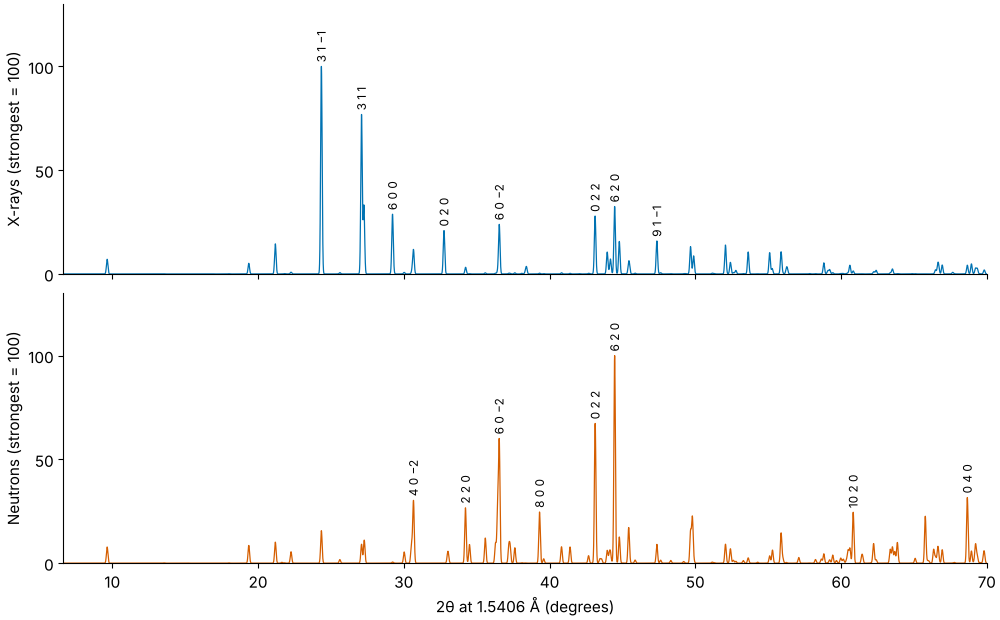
The calculated powder pattern of S1, for X-rays (top) and neutrons (bottom). Lines are given a full width of 0.12°, and some strong peaks are labelled, in the conventional cell of S1, by the reflection that adds the most at their top.

## Polymorph S1

DFT's static cell, in C2/m, has a = 18.418, b = 5.420 and c = 6.593 Å, with α = 90.0°, β = 100.0° and γ = 90.0°. The thermal strain comes from the learned potential's phonons in twelve strained cells. To first order it is the elastic compliance times Σ E·γ/V, where E is a mode's energy with its zero-point part, γ its Grüneisen tensor and V the volume. At 300 K that gives 1.03%, 0.80% and 0.71% along a, b and c. The cell then has a = 18.608, b = 5.463 and c = 6.640 Å, with α = 90.0°, β = 100.1° and γ = 90.0°, which is 2.5% larger in volume. The fractional coordinates are left as DFT's.

### Thermal motion

An atom of mass m has U = Σ E·e·e*/(m·ω²), averaged over the mesh's wave vectors and summed over the branches, where E is a mode's energy with its zero-point part and e the atom's part of its eigenvector. These come from the learned potential's harmonic phonons, on a mesh of 12×10×6. A finite mesh misses a little of the longest waves' motion. At 300 K the distinct sites have the following, in Å², with B = 8π²U for the mean.

| Element and Wyckoff letter | x | y | z | Least U | Middle | Greatest | Mean U | B |
| --- | --- | --- | --- | --- | --- | --- | --- | --- |
| F i | 0.0597 | 0.0000 | 0.6758 | 0.0115 | 0.0161 | 0.0184 | 0.0154 | 1.21 |
| F g | 0.0000 | 0.7502 | 0.0000 | 0.0098 | 0.0100 | 0.0175 | 0.0124 | 0.98 |
| F i | 0.4373 | 0.0000 | 0.6170 | 0.0104 | 0.0170 | 0.0176 | 0.0150 | 1.18 |
| F j | 0.3191 | 0.2462 | 0.9059 | 0.0114 | 0.0199 | 0.0243 | 0.0185 | 1.46 |
| F j | 0.3088 | 0.2527 | 0.3935 | 0.0114 | 0.0194 | 0.0284 | 0.0197 | 1.56 |
| Ba i | 0.4207 | 0.0000 | 0.2190 | 0.0077 | 0.0094 | 0.0101 | 0.0091 | 0.72 |
| Ba i | 0.4197 | 0.5000 | 0.7045 | 0.0082 | 0.0092 | 0.0097 | 0.0090 | 0.71 |
| Au i | 0.2545 | 0.0000 | 0.7547 | 0.0094 | 0.0097 | 0.0137 | 0.0110 | 0.87 |

| T (K) | Mean U of F | Mean U of Ba | Mean U of Au |
| --- | --- | --- | --- |
| 0 | 0.0045 | 0.0014 | 0.0012 |
| 100 | 0.0072 | 0.0033 | 0.0038 |
| 200 | 0.0119 | 0.0061 | 0.0074 |
| 300 | 0.0170 | 0.0090 | 0.0110 |
| 400 | 0.0223 | 0.0120 | 0.0146 |
| 600 | 0.0331 | 0.0179 | 0.0218 |
| 900 | 0.0493 | 0.0269 | 0.0327 |

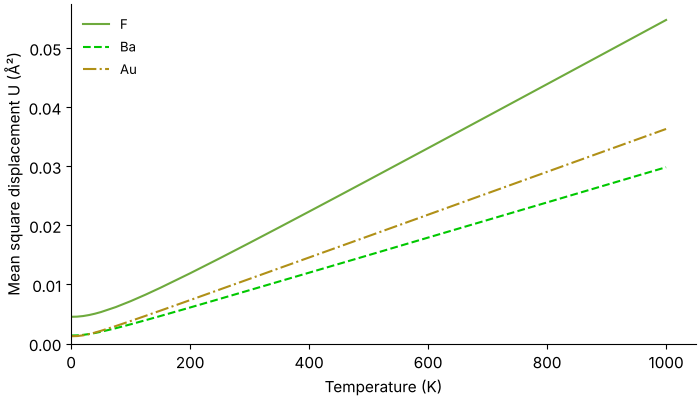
The harmonic mean square displacement along one direction in S1, averaged over directions and over each element's atoms. What remains at 0 K is zero-point motion.

### The strongest X-ray line, worked through

For 3 1 −1, d = 3.6531 Å, so 2θ = 24.35° and sin θ/λ = 0.1369 per Å. Each element's sum is over its atoms in the calculated cell of 20, and holds their phases and thermal factors.

| Element | f (electrons) | Sum, real part | Imaginary part |
| --- | --- | --- | --- |
| F | 7.77 | −2.465 | 0.000 |
| Ba | 48.69 | 3.758 | 0.000 |
| Au | 72.44 | 1.965 | 0.000 |

Adding f times each sum gives |F| = 306.2 electrons. The line's strength is |F|² times the number of equivalent reflections, 4, times the Lorentz and polarisation factor (1 + cos²2θ)/(sin²θ·cos θ) = 42.1. Neutrons have the same form without the factor 1 + cos²2θ.

### Lines

From 2θ = 3.1° to 70°, 104 distinct reflections reach 1% of the strongest for X-rays or for neutrons. Reflections that overlap are listed apart.

| h k l | d (Å) | 2θ (°) | Equivalents | X-ray F (electrons) | X-ray strength (strongest = 100) | Neutron F (fm) | Neutron strength (strongest = 100) |
| --- | --- | --- | --- | --- | --- | --- | --- |
| 2 0 0 | 9.1597 | 9.65 | 2 | 44.6 | 7.1 | 8.1 | 7.8 |
| 4 0 0 | 4.5799 | 19.37 | 2 | 77.3 | 5.1 | 16.8 | 8.5 |
| 1 1 −1 | 4.1901 | 21.19 | 4 | 100.9 | 14.5 | 14.1 | 10.1 |
| 1 1 1 | 3.9899 | 22.26 | 4 | 25.7 | 0.8 | 10.9 | 5.5 |
| 3 1 −1 | 3.6531 | 24.35 | 4 | 306.2 | 100.0 | 20.1 | 15.7 |
| 4 0 1 | 3.4752 | 25.61 | 2 | 36.6 | 0.6 | 9.9 | 1.7 |
| 3 1 1 | 3.2877 | 27.10 | 4 | 300.2 | 76.7 | 17.0 | 9.1 |
| 0 0 2 | 3.2683 | 27.26 | 2 | 279.3 | 32.8 | 13.7 | 2.9 |
| 2 0 −2 | 3.2649 | 27.29 | 2 | 10.9 | 0.1 | 23.4 | 8.5 |
| 6 0 0 | 3.0532 | 29.23 | 2 | 281.6 | 28.7 | 6.3 | 0.5 |
| 6 0 −1 | 2.9736 | 30.03 | 2 | 46.6 | 0.7 | 20.4 | 5.4 |
| 5 1 −1 | 2.9267 | 30.52 | 4 | 18.6 | 0.2 | 17.5 | 7.7 |
| 2 0 2 | 2.9203 | 30.59 | 2 | 81.0 | 2.2 | 16.5 | 3.4 |
| 4 0 −2 | 2.9130 | 30.67 | 2 | 184.7 | 11.1 | 48.3 | 29.1 |
| 0 2 0 | 2.7317 | 32.76 | 2 | 271.6 | 20.9 | 1.9 | 0.0 |
| 1 1 2 | 2.7120 | 33.00 | 4 | 7.9 | 0.0 | 11.4 | 2.8 |
| 3 1 −2 | 2.7081 | 33.05 | 4 | 2.2 | 0.0 | 12.9 | 3.6 |
| 2 2 0 | 2.6177 | 34.23 | 4 | 4.3 | 0.0 | 30.2 | 18.5 |
| 5 1 1 | 2.6167 | 34.24 | 4 | 78.8 | 3.2 | 20.3 | 8.4 |
| 6 0 1 | 2.5971 | 34.51 | 2 | 23.3 | 0.1 | 30.0 | 9.0 |
| 0 2 1 | 2.5204 | 35.59 | 4 | 33.4 | 0.5 | 25.3 | 12.1 |
| 2 2 −1 | 2.4733 | 36.29 | 4 | 27.9 | 0.4 | 22.7 | 9.4 |
| 4 0 2 | 2.4638 | 36.44 | 2 | 70.3 | 1.1 | 52.9 | 25.3 |
| 6 0 −2 | 2.4565 | 36.55 | 2 | 326.4 | 23.8 | 80.0 | 57.7 |
| 3 1 2 | 2.4146 | 37.21 | 4 | 27.2 | 0.3 | 21.2 | 7.9 |
| 5 1 −2 | 2.4091 | 37.30 | 4 | 23.3 | 0.2 | 20.6 | 7.4 |
| 2 2 1 | 2.3891 | 37.62 | 4 | 36.2 | 0.5 | 20.8 | 7.4 |
| 7 1 −1 | 2.3415 | 38.41 | 4 | 91.5 | 3.3 | 0.9 | 0.0 |
| 8 0 −1 | 2.2902 | 39.31 | 2 | 9.3 | 0.0 | 25.3 | 5.1 |
| 8 0 0 | 2.2899 | 39.31 | 2 | 42.6 | 0.3 | 49.8 | 19.6 |
| 4 2 −1 | 2.2741 | 39.60 | 4 | 21.2 | 0.2 | 11.6 | 2.1 |
| 2 0 −3 | 2.2088 | 40.82 | 2 | 57.4 | 0.6 | 32.7 | 7.9 |
| 0 0 3 | 2.1789 | 41.41 | 2 | 41.2 | 0.3 | 32.9 | 7.8 |
| 4 0 −3 | 2.1169 | 42.68 | 2 | 32.2 | 0.2 | 22.9 | 3.6 |
| 0 2 2 | 2.0960 | 43.12 | 4 | 295.4 | 27.0 | 60.3 | 48.8 |
| 2 2 −2 | 2.0951 | 43.14 | 4 | 56.4 | 1.0 | 38.2 | 19.6 |
| 5 1 2 | 2.0810 | 43.45 | 4 | 10.1 | 0.0 | 12.4 | 2.0 |
| 7 1 −2 | 2.0757 | 43.57 | 4 | 2.8 | 0.0 | 12.2 | 2.0 |
| 6 0 2 | 2.0582 | 43.96 | 2 | 266.8 | 10.5 | 30.7 | 6.1 |
| 8 0 1 | 2.0517 | 44.10 | 2 | 54.7 | 0.4 | 22.2 | 3.2 |
| 1 1 −3 | 2.0484 | 44.18 | 4 | 154.6 | 7.0 | 18.9 | 4.6 |
| 6 2 0 | 2.0358 | 44.47 | 4 | 335.6 | 32.5 | 88.7 | 100.0 |
| 3 1 −3 | 2.0220 | 44.79 | 4 | 234.9 | 15.7 | 31.7 | 12.6 |
| 2 2 2 | 1.9949 | 45.43 | 4 | 129.7 | 4.6 | 36.5 | 16.3 |
| 4 2 −2 | 1.9926 | 45.48 | 4 | 99.4 | 2.7 | 10.9 | 1.5 |
| 1 1 3 | 1.9768 | 45.87 | 4 | 37.7 | 0.4 | 11.1 | 1.5 |
| 9 1 −1 | 1.9178 | 47.36 | 4 | 252.1 | 15.9 | 28.2 | 9.0 |
| 5 1 −3 | 1.9081 | 47.62 | 4 | 40.7 | 0.4 | 10.8 | 1.3 |
| 6 2 1 | 1.8822 | 48.32 | 4 | 22.6 | 0.1 | 10.9 | 1.3 |
| 3 1 3 | 1.8339 | 49.67 | 4 | 240.7 | 13.0 | 37.4 | 14.7 |
| 4 2 2 | 1.8296 | 49.80 | 4 | 38.2 | 0.3 | 45.2 | 21.4 |
| 6 2 −2 | 1.8266 | 49.89 | 4 | 197.0 | 8.6 | 12.6 | 1.7 |
| 9 1 1 | 1.7551 | 52.07 | 4 | 250.9 | 12.7 | 26.0 | 6.6 |
| 8 2 0 | 1.7549 | 52.07 | 4 | 23.4 | 0.1 | 10.3 | 1.0 |
| 1 3 −1 | 1.7542 | 52.10 | 4 | 76.3 | 1.2 | 10.6 | 1.1 |
| 7 1 −3 | 1.7445 | 52.41 | 4 | 167.7 | 5.6 | 26.9 | 6.9 |
| 10 0 −2 | 1.7330 | 52.78 | 2 | 132.4 | 1.7 | 13.7 | 0.9 |
| 2 2 −3 | 1.7176 | 53.29 | 4 | 29.8 | 0.2 | 11.5 | 1.2 |
| 3 3 −1 | 1.7076 | 53.63 | 4 | 236.9 | 10.6 | 16.6 | 2.5 |
| 3 3 1 | 1.6654 | 55.10 | 4 | 240.6 | 10.3 | 19.9 | 3.5 |
| 5 1 3 | 1.6607 | 55.27 | 4 | 114.4 | 2.3 | 10.6 | 1.0 |
| 2 0 −4 | 1.6599 | 55.30 | 2 | 62.5 | 0.3 | 35.2 | 5.4 |
| 6 2 2 | 1.6439 | 55.89 | 4 | 249.2 | 10.7 | 40.8 | 14.5 |
| 8 2 1 | 1.6405 | 56.01 | 4 | 40.6 | 0.3 | 13.5 | 1.6 |
| 0 0 4 | 1.6342 | 56.25 | 2 | 158.1 | 2.1 | 8.6 | 0.3 |
| 4 0 −4 | 1.6325 | 56.31 | 2 | 158.2 | 2.1 | 0.9 | 0.0 |
| 5 3 −1 | 1.6121 | 57.09 | 4 | 12.9 | 0.0 | 15.1 | 1.9 |
| 6 2 −3 | 1.5828 | 58.24 | 4 | 29.3 | 0.1 | 13.9 | 1.6 |
| 3 3 −2 | 1.5726 | 58.66 | 4 | 1.2 | 0.0 | 11.8 | 1.1 |
| 9 1 −3 | 1.5687 | 58.82 | 4 | 187.1 | 5.4 | 23.7 | 4.5 |
| 2 0 4 | 1.5621 | 59.09 | 2 | 143.5 | 1.6 | 6.3 | 0.2 |
| 6 0 −4 | 1.5591 | 59.22 | 2 | 165.4 | 2.1 | 20.2 | 1.6 |
| 5 3 1 | 1.5540 | 59.43 | 4 | 64.9 | 0.6 | 22.2 | 3.9 |
| 12 0 −1 | 1.5480 | 59.68 | 2 | 15.0 | 0.0 | 18.0 | 1.3 |
| 9 1 2 | 1.5408 | 59.99 | 4 | 27.6 | 0.1 | 14.9 | 1.7 |
| 11 1 −2 | 1.5372 | 60.15 | 4 | 29.1 | 0.1 | 14.3 | 1.6 |
| 10 2 −1 | 1.5320 | 60.37 | 4 | 34.7 | 0.2 | 13.5 | 1.4 |
| 4 2 3 | 1.5295 | 60.48 | 4 | 58.4 | 0.5 | 27.9 | 6.0 |
| 12 0 0 | 1.5266 | 60.61 | 2 | 241.6 | 4.2 | 42.9 | 7.0 |
| 10 2 0 | 1.5215 | 60.83 | 4 | 100.9 | 1.4 | 56.8 | 24.5 |
| 3 3 2 | 1.5083 | 61.42 | 4 | 18.0 | 0.0 | 19.4 | 2.8 |
| 5 3 −2 | 1.5070 | 61.48 | 4 | 14.1 | 0.0 | 17.7 | 2.4 |
| 11 1 1 | 1.4912 | 62.20 | 4 | 42.5 | 0.2 | 18.8 | 2.6 |
| 10 0 2 | 1.4904 | 62.24 | 2 | 38.5 | 0.1 | 44.5 | 7.3 |
| 12 0 −2 | 1.4868 | 62.41 | 2 | 159.7 | 1.7 | 21.0 | 1.6 |
| 8 2 −3 | 1.4664 | 63.37 | 4 | 24.4 | 0.1 | 30.4 | 6.6 |
| 10 2 −2 | 1.4633 | 63.52 | 4 | 136.4 | 2.4 | 33.0 | 7.8 |
| 4 0 4 | 1.4602 | 63.68 | 2 | 1.1 | 0.0 | 38.4 | 5.3 |
| 8 0 −4 | 1.4565 | 63.86 | 2 | 8.4 | 0.0 | 46.9 | 7.8 |
| 8 0 3 | 1.4561 | 63.88 | 2 | 45.7 | 0.1 | 23.4 | 1.9 |
| 12 0 1 | 1.4320 | 65.08 | 2 | 43.4 | 0.1 | 26.0 | 2.3 |
| 2 2 −4 | 1.4185 | 65.78 | 4 | 15.9 | 0.0 | 57.7 | 22.6 |
| 6 2 3 | 1.4077 | 66.35 | 4 | 15.9 | 0.0 | 31.3 | 6.6 |
| 1 3 −3 | 1.4053 | 66.48 | 4 | 129.9 | 2.0 | 21.1 | 3.0 |
| 0 2 4 | 1.4024 | 66.64 | 4 | 176.0 | 3.6 | 30.3 | 6.1 |
| 4 2 −4 | 1.4013 | 66.69 | 4 | 161.2 | 3.0 | 20.8 | 2.9 |
| 3 3 −3 | 1.3967 | 66.94 | 4 | 193.4 | 4.3 | 31.2 | 6.5 |
| 0 4 0 | 1.3658 | 68.66 | 2 | 276.1 | 4.2 | 99.2 | 31.5 |
| 9 3 −1 | 1.3609 | 68.94 | 4 | 211.6 | 4.8 | 30.3 | 5.9 |
| 2 2 4 | 1.3560 | 69.23 | 4 | 154.6 | 2.6 | 36.6 | 8.5 |
| 6 2 −4 | 1.3541 | 69.34 | 4 | 155.1 | 2.6 | 24.2 | 3.7 |
| 12 2 −1 | 1.3468 | 69.77 | 4 | 42.5 | 0.2 | 20.2 | 2.6 |
| 6 0 4 | 1.3459 | 69.83 | 2 | 181.4 | 1.7 | 31.9 | 3.2 |
| 11 1 2 | 1.3458 | 69.83 | 4 | 26.0 | 0.1 | 13.1 | 1.1 |

## Limits

As a test, six supercells were drawn from the harmonic phonons' own distribution of displacements, with zero-point motion. This is the rms force that the harmonic constants miss in them, as a share of the whole, at the first of 100, 300 and 600 K where it passes 40%. A large share need not shift an element's mean frequency much.

| T (K) | All atoms of S1 | F | Ba | Au |
| --- | --- | --- | --- | --- |
| 600 | 38% | 40% | 48% | 27% |

Texture, absorption, anomalous scattering and diffuse scattering are left out. For Ba in S1 48% of the rms force isn't harmonic at 600 K, so that element's motion is rough from there. No separate long-range electric term is added to the phonons, so the splitting of longitudinal from transverse optical modes is missing at Γ and rough near it.
